# Charges and bonding: Cs7K6Rb7Tl7N9, polymorph S354

The nominal charges in Cs7K6Rb7Tl7N9 are Cs +1, K +1, Rb +1, Tl +1 and N -3.

It is one ordered structure, in space group P1.

Bader's analysis divides space at the surfaces across which the electron density has no gradient, so that each nucleus has a basin. The basins were found in the density of all electrons, rebuilt from the projector-augmented waves, with the weights of Yu and Trinkle in critic2. The smooth valence density was then added up in them, since a grid can't resolve the cusps at the nuclei.

The cell has 36 atoms, and these vectors in Å, which fix the axes x, y and z and all fractional coordinates: a₁ = (8.3967, -0.0015, 0.0101); a₂ = (3.6609, 8.4551, 0.0087); a₃ = (0.1201, 0.5966, 23.5773). The density is that of r²SCAN+rVV10 in VASP at 600 eV, on a 5×4×2 mesh of k-points, and is tabulated on a grid of 120×144×360 points.

```
       N       E                     dE             d eps       ncg     rms          rms(c)
DAV:   1    -0.802687777268E+03   -0.80269E+03   -0.21920E+01 13905   0.172E+01    0.179E+01
DAV:   2    -0.807117972084E+03   -0.44302E+01   -0.48248E+01 15570   0.188E+01    0.213E+01
DAV:   3    -0.801599668044E+03    0.55183E+01   -0.10763E+01 14580   0.127E+01    0.163E+01
DAV:   4    -0.799732335310E+03    0.18673E+01   -0.11994E+01 15120   0.872E+00    0.154E+01
DAV:   5    -0.798514906508E+03    0.12174E+01   -0.12633E+00 14775   0.282E+00    0.110E+01
DAV:   6    -0.797870983361E+03    0.64392E+00   -0.10244E+00 16020   0.190E+00    0.600E+00
DAV:   7    -0.797683370304E+03    0.18761E+00   -0.65382E-01 14760   0.180E+00    0.335E+00
DAV:   8    -0.797670259938E+03    0.13110E-01   -0.47267E-01 15000   0.140E+00    0.306E+00
DAV:   9    -0.797669961361E+03    0.29858E-03   -0.30780E-01 14805   0.116E+00    0.355E+00
DAV:  10    -0.797751131906E+03   -0.81171E-01   -0.49757E-01 15435   0.113E+00    0.525E+00
DAV:  11    -0.797659270382E+03    0.91862E-01   -0.10245E-01 13485   0.637E-01    0.420E+00
DAV:  12    -0.797660654691E+03   -0.13843E-02   -0.20033E-02 14820   0.248E-01    0.471E+00
DAV:  13    -0.797713402853E+03   -0.52748E-01   -0.31103E-01 14715   0.108E+00    0.277E+00
DAV:  14    -0.797776373301E+03   -0.62970E-01   -0.12753E-01 14655   0.784E-01    0.418E+00
DAV:  15    -0.797762599659E+03    0.13774E-01   -0.16980E-02 13995   0.299E-01    0.415E+00
DAV:  16    -0.797746551551E+03    0.16048E-01   -0.26524E-03 16215   0.137E-01    0.413E+00
DAV:  17    -0.797693545158E+03    0.53006E-01   -0.34082E-02 15105   0.281E-01    0.317E+00
DAV:  18    -0.797665911875E+03    0.27633E-01   -0.39612E-02 14880   0.320E-01    0.187E+00
DAV:  19    -0.797642768257E+03    0.23144E-01   -0.27748E-02 15090   0.281E-01    0.111E+00
DAV:  20    -0.797648484159E+03   -0.57159E-02   -0.32390E-03 13095   0.164E-01    0.133E+00
DAV:  21    -0.797647101876E+03    0.13823E-02   -0.80095E-04 14820   0.644E-02    0.133E+00
DAV:  22    -0.797641714188E+03    0.53877E-02   -0.51041E-03 14310   0.118E-01    0.110E+00
DAV:  23    -0.797639943228E+03    0.17710E-02   -0.20558E-03 13905   0.955E-02    0.858E-01
DAV:  24    -0.797638783076E+03    0.11602E-02   -0.23896E-03 14040   0.819E-02    0.494E-01
DAV:  25    -0.797638930064E+03   -0.14699E-03   -0.34205E-04 13080   0.518E-02    0.459E-01
DAV:  26    -0.797638942833E+03   -0.12769E-04   -0.32012E-05 10275   0.160E-02    0.375E-01
DAV:  27    -0.797638944023E+03   -0.11900E-05   -0.45844E-05 10620   0.142E-02
   1 F= -.79763894E+03 E0= -.79758063E+03  d E =-.116637E+00
```

This is critic2's table, with the atoms in order of atomic number. Volumes are in bohr³, each of 0.14818 Å³. The last column has the valence electrons in each basin, and the columns cp, ncp and mult, which label the sites, aren't used. Nor are Pop and Lap, the sums of the whole density and its Laplacian, which the cusps spoil.

```
* Integrated atomic properties
# Integrable properties 1 to 4
# Id   cp   ncp   Name  Z   mult     Volume            Pop             Lap          electrons
  1    1    1      N    7   --   1.40188405E+02  7.44787862E+00  5.29063444E-01  5.47829721E+00
  2    2    2      N    7   --   1.34346813E+02  7.22319899E+00  4.90743136E-02  5.23555073E+00
  3    3    3      N    7   --   1.19240410E+02  7.40808154E+00  7.20924760E-01  5.43857326E+00
  4    4    4      N    7   --   1.43239244E+02  7.39206458E+00  3.42189370E+00  5.40641878E+00
  5    5    5      N    7   --   1.32241498E+02  7.32810364E+00 -1.05396496E-01  5.26711837E+00
  6    6    6      N    7   --   1.25697474E+02  7.46204053E+00  2.21323296E-01  5.47560593E+00
  7    7    7      N    7   --   1.22002008E+02  7.42602458E+00  1.74044602E-01  5.46063722E+00
  8    8    8      N    7   --   7.22117524E+01  7.47846147E+00 -1.78691879E-02  5.48160072E+00
  9    9    9      N    7   --   1.30798628E+02  7.46126574E+00  1.77562822E-01  5.46159112E+00
  10   10   10     K    19  --   1.71420939E+02  2.05449435E+01  3.05349700E+00  8.26365342E+00
  11   11   11     K    19  --   1.99843807E+02  1.82911610E+01  1.13245859E-01  8.35675893E+00
  12   12   12     K    19  --   2.57475802E+02  1.84279353E+01  2.04535334E+00  8.44588315E+00
  13   13   13     K    19  --   3.46908109E+02  1.80146390E+01 -2.64341746E-01  8.59040674E+00
  14   14   14     K    19  --   1.65126518E+02  1.81556801E+01  3.92396818E-01  8.25275579E+00
  15   15   15     K    19  --   1.64191253E+02  1.79725569E+01  1.88834054E-01  8.25382161E+00
  16   16   16     Rb   37  --   8.82678468E+02  3.61363971E+01  3.73032349E-02  9.49399603E+00
  17   17   17     Rb   37  --   6.95943313E+02  3.55019689E+01 -8.66506043E-02  9.09022980E+00
  18   18   18     Rb   37  --   5.44222880E+02  3.69599178E+01 -7.24436826E-02  8.80456299E+00
  19   19   19     Rb   37  --   4.61686336E+02  3.54036405E+01  3.36087991E-01  8.68704369E+00
  20   20   20     Rb   37  --   7.91291586E+02  3.61085610E+01  2.28276960E-01  9.38717349E+00
  21   21   21     Rb   37  --   6.58551303E+02  3.59643609E+01  1.72563979E-01  9.07013751E+00
  22   22   22     Rb   37  --   2.27289582E+02  3.50684249E+01  2.81507017E-01  8.33937933E+00
  23   23   23     Cs   55  --   3.63159166E+02  5.18533096E+01 -7.60172785E-01  8.32855911E+00
  24   24   24     Cs   55  --   2.67683590E+02  5.29894626E+01 -3.29947355E-01  8.29159556E+00
  25   25   25     Cs   55  --   2.69382766E+02  5.24295182E+01 -2.28728617E-02  8.31835014E+00
  26   26   26     Cs   55  --   4.39602881E+02  5.24459843E+01  5.68878856E-02  8.44333023E+00
  27   27   27     Cs   55  --   3.36000622E+02  5.23670968E+01 -3.49969889E+00  8.33709185E+00
  28   28   28     Cs   55  --   2.81371738E+02  5.27283730E+01 -7.75275270E-01  8.31777102E+00
  29   29   29     Cs   55  --   3.92108098E+02  5.52122101E+01  8.32389795E-01  8.47445977E+00
  30   30   30     Tl   81  --   3.15793116E+02  7.71834772E+01 -2.22898394E+00  1.56797461E+01
  31   31   31     Tl   81  --   3.20639162E+02  7.98688113E+01  1.58868920E+00  1.56556903E+01
  32   32   32     Tl   81  --   3.08569733E+02  8.10784866E+01 -9.93400505E-01  1.57043542E+01
  33   33   33     Tl   81  --   3.65169232E+02  7.48621676E+01 -3.17482076E+00  1.57923914E+01
  34   34   34     Tl   81  --   3.58989900E+02  7.79307127E+01 -3.87010502E-01  1.57073378E+01
  35   35   35     Tl   81  --   3.09258613E+02  7.86566724E+01  8.03847032E-01  1.56380827E+01
  36   36   36     Tl   81  --   2.82197204E+02  7.52584121E+01 -2.70588252E+00  1.55700443E+01
------------------------------------------------------------------------------------------------
  Sum                            1.12965219E+04  1.34404200E+03  2.08668638E-11  3.30000000E+02
```

critic2 took 15.9 s, reading the grids included, with 16 threads (AMD EPYC).

The basins hold 330.000 of the cell's 330 valence electrons, and fill 1673.97 of its 1673.97 Å³. An atom's charge is the valence count that the calculation gives it, less the electrons N in its basin. Its radius is that of a sphere of the basin's volume.

| Site | Atoms | Fractional position | Valence | N | Charge (e) | Volume (Å³) | Radius (Å) |
| --- | --- | --- | --- | --- | --- | --- | --- |
| Cs1 | 1 | 0.188 0.956 0.910 | 9 | 8.329 | +0.671 | 53.81 | 2.34 |
| Cs2 | 1 | 0.366 0.496 0.792 | 9 | 8.292 | +0.708 | 39.67 | 2.12 |
| Cs3 | 1 | 0.953 0.263 0.754 | 9 | 8.318 | +0.682 | 39.92 | 2.12 |
| Cs4 | 1 | 0.482 0.351 0.979 | 9 | 8.443 | +0.557 | 65.14 | 2.50 |
| Cs5 | 1 | 0.903 0.561 0.881 | 9 | 8.337 | +0.663 | 49.79 | 2.28 |
| Cs6 | 1 | 0.638 0.040 0.830 | 9 | 8.318 | +0.682 | 41.70 | 2.15 |
| Cs7 | 1 | 0.723 0.923 0.433 | 9 | 8.475 | +0.525 | 58.10 | 2.40 |
| K1 | 1 | 0.717 0.529 0.620 | 9 | 8.264 | +0.736 | 25.40 | 1.82 |
| K2 | 1 | 0.359 0.741 0.501 | 9 | 8.357 | +0.643 | 29.61 | 1.92 |
| K3 | 1 | 0.809 0.385 0.445 | 9 | 8.446 | +0.554 | 38.15 | 2.09 |
| K4 | 1 | 0.286 0.441 0.384 | 9 | 8.590 | +0.410 | 51.41 | 2.31 |
| K5 | 1 | 0.334 0.903 0.707 | 9 | 8.253 | +0.747 | 24.47 | 1.80 |
| K6 | 1 | 0.888 0.791 0.697 | 9 | 8.254 | +0.746 | 24.33 | 1.80 |
| Rb1 | 1 | 0.713 0.810 0.059 | 9 | 9.494 | -0.494 | 130.80 | 3.15 |
| Rb2 | 1 | 0.046 0.225 0.099 | 9 | 9.090 | -0.090 | 103.13 | 2.91 |
| Rb3 | 1 | 0.253 0.680 0.159 | 9 | 8.805 | +0.195 | 80.65 | 2.68 |
| Rb4 | 1 | 0.183 0.004 0.330 | 9 | 8.687 | +0.313 | 68.41 | 2.54 |
| Rb5 | 1 | 0.788 0.575 0.261 | 9 | 9.387 | -0.387 | 117.26 | 3.04 |
| Rb6 | 1 | 0.598 0.146 0.218 | 9 | 9.070 | -0.070 | 97.59 | 2.86 |
| Rb7 | 1 | 0.952 0.019 0.574 | 9 | 8.339 | +0.661 | 33.68 | 2.00 |
| Tl1 | 1 | 0.279 0.564 0.631 | 15 | 15.680 | -0.680 | 46.80 | 2.24 |
| Tl2 | 1 | 0.553 0.213 0.670 | 15 | 15.656 | -0.656 | 47.51 | 2.25 |
| Tl3 | 1 | 0.491 0.315 0.534 | 15 | 15.704 | -0.704 | 45.73 | 2.22 |
| Tl4 | 1 | 0.238 0.164 0.488 | 15 | 15.792 | -0.792 | 54.11 | 2.35 |
| Tl5 | 1 | 0.069 0.549 0.521 | 15 | 15.707 | -0.707 | 53.20 | 2.33 |
| Tl6 | 1 | 0.527 0.968 0.583 | 15 | 15.638 | -0.638 | 45.83 | 2.22 |
| Tl7 | 1 | 0.185 0.273 0.615 | 15 | 15.570 | -0.570 | 41.82 | 2.15 |
| N1 | 1 | 0.288 0.267 0.882 | 5 | 5.478 | -0.478 | 20.77 | 1.71 |
| N2 | 1 | 0.505 0.768 0.819 | 5 | 5.236 | -0.236 | 19.91 | 1.68 |
| N3 | 1 | 0.695 0.339 0.868 | 5 | 5.439 | -0.439 | 17.67 | 1.62 |
| N4 | 1 | 0.829 0.242 0.883 | 5 | 5.406 | -0.406 | 21.23 | 1.72 |
| N5 | 1 | 0.700 0.633 0.747 | 5 | 5.267 | -0.267 | 19.60 | 1.67 |
| N6 | 1 | 0.053 0.908 0.785 | 5 | 5.476 | -0.476 | 18.63 | 1.64 |
| N7 | 1 | 0.211 0.252 0.843 | 5 | 5.461 | -0.461 | 18.08 | 1.63 |
| N8 | 1 | 0.604 0.701 0.783 | 5 | 5.482 | -0.482 | 10.70 | 1.37 |
| N9 | 1 | 0.032 0.805 0.810 | 5 | 5.462 | -0.462 | 19.38 | 1.67 |

For an error bar the charges were found again in r²SCAN with lighter settings: 500 eV, a 3×3×1 mesh, a grid of 100×120×288 points and no rVV10.

```
* Integrated atomic properties
# Integrable properties 1 to 4
# Id   cp   ncp   Name  Z   mult     Volume            Pop             Lap          electrons
  1    1    1      N    7   --   1.40534177E+02  7.56894020E+00  2.71358724E-01  5.47732340E+00
  2    2    2      N    7   --   1.34274536E+02  7.21693308E+00  1.86839514E+00  5.22773494E+00
  3    3    3      N    7   --   1.19629180E+02  7.43161960E+00 -1.41680472E+00  5.44997324E+00
  4    4    4      N    7   --   1.43099807E+02  7.43599240E+00 -1.92523709E+00  5.40097284E+00
  5    5    5      N    7   --   1.31856223E+02  7.41040046E+00  4.98081887E-01  5.25759298E+00
  6    6    6      N    7   --   1.25267132E+02  7.45195752E+00  4.01210857E-01  5.44023421E+00
  7    7    7      N    7   --   1.22391528E+02  7.49152214E+00  3.45540748E-01  5.46512030E+00
  8    8    8      N    7   --   7.23964882E+01  7.45374938E+00  1.68740214E+00  5.49680957E+00
  9    9    9      N    7   --   1.31244926E+02  7.46235546E+00 -3.19351704E-01  5.50221482E+00
  10   10   10     K    19  --   1.71701679E+02  1.73307940E+01  3.03090207E+00  8.26244180E+00
  11   11   11     K    19  --   1.98889002E+02  1.92088492E+01  3.21810560E+00  8.35202116E+00
  12   12   12     K    19  --   2.49508179E+02  2.19704707E+01 -5.24745426E+00  8.42862265E+00
  13   13   13     K    19  --   3.47898495E+02  1.78643872E+01 -6.69417816E-01  8.59101014E+00
  14   14   14     K    19  --   1.64966115E+02  1.72325062E+01 -1.04845952E-01  8.24867122E+00
  15   15   15     K    19  --   1.64271594E+02  1.80973085E+01  2.39488573E-01  8.25100480E+00
  16   16   16     Rb   37  --   8.85859901E+02  3.64387693E+01 -4.70609353E-01  9.50696091E+00
  17   17   17     Rb   37  --   7.21340629E+02  3.54897320E+01 -4.45125634E-01  9.14127233E+00
  18   18   18     Rb   37  --   5.38173466E+02  3.52049658E+01 -1.03654092E-01  8.79061259E+00
  19   19   19     Rb   37  --   4.67148375E+02  3.53952241E+01  6.13830925E-01  8.69903692E+00
  20   20   20     Rb   37  --   7.95509678E+02  4.00264767E+01 -7.98410380E-02  9.39419915E+00
  21   21   21     Rb   37  --   6.38969552E+02  3.57342395E+01  4.05762486E-01  9.02587206E+00
  22   22   22     Rb   37  --   2.27569657E+02  3.49753549E+01  1.41794890E+01  8.33780146E+00
  23   23   23     Cs   55  --   3.61474105E+02  5.36873750E+01 -8.24551848E-01  8.32265586E+00
  24   24   24     Cs   55  --   2.67532067E+02  5.20214985E+01 -1.04145295E+00  8.28679535E+00
  25   25   25     Cs   55  --   2.68869282E+02  5.30786595E+01 -2.92151383E-01  8.31209427E+00
  26   26   26     Cs   55  --   4.36645624E+02  5.53123807E+01  6.10433628E-01  8.43567623E+00
  27   27   27     Cs   55  --   3.35425410E+02  5.27381462E+01  2.72280141E+00  8.33440208E+00
  28   28   28     Cs   55  --   2.80783540E+02  5.46442549E+01 -2.11312563E+00  8.31383183E+00
  29   29   29     Cs   55  --   3.90815899E+02  5.20237231E+01  2.36938850E+00  8.47002251E+00
  30   30   30     Tl   81  --   3.15808826E+02  7.89595213E+01 -1.32215533E+00  1.56833276E+01
  31   31   31     Tl   81  --   3.20437245E+02  7.90475036E+01  1.02013431E+00  1.56590152E+01
  32   32   32     Tl   81  --   3.08800871E+02  8.72965977E+01  7.62247777E-01  1.57086376E+01
  33   33   33     Tl   81  --   3.65036141E+02  7.49643225E+01  1.12457605E+00  1.57937759E+01
  34   34   34     Tl   81  --   3.60285509E+02  9.88433508E+01 -5.41285485E+00  1.57145294E+01
  35   35   35     Tl   81  --   3.09601976E+02  8.61483188E+01 -1.13661370E+01  1.56443670E+01
  36   36   36     Tl   81  --   2.82505131E+02  7.56299873E+01 -2.21437913E+00  1.55733678E+01
------------------------------------------------------------------------------------------------
  Sum                            1.12965219E+04  1.38628819E+03 -8.52384829E-12  3.30000002E+02
```

critic2 took 13.7 s, reading the grids included, with 16 threads (AMD EPYC).

The error bar is the size of the change in each element's mean. It covers the settings, but neither the functional nor the choice of how to divide space.

| Element | First run (e) | Lighter settings (e) | ± |
| --- | --- | --- | --- |
| Cs | +0.641 | +0.646 | 0.005 |
| Rb | +0.018 | +0.015 | 0.003 |
| K | +0.639 | +0.644 | 0.005 |
| Tl | -0.678 | -0.682 | 0.004 |
| N | -0.412 | -0.413 | 0.001 |

Hirshfeld's rule divides space otherwise. It shares the density at each point among the atoms in proportion to their free, neutral densities, and usually gives smaller charges. Here it was applied to the smooth valence density of the first run.

```
* Integrated atomic properties
# Integrable properties 1 to 4
# Id   cp   ncp   Name  Z   mult     Volume            Pop             Lap          electrons
  1    1    1      N    7   --   9.43706184E+01  7.16859314E+00 -7.21588810E-01  5.19843904E+00
  2    2    2      N    7   --   9.51171528E+01  7.20703347E+00 -7.30143255E-01  5.21997011E+00
  3    3    3      N    7   --   9.03272109E+01  7.15201146E+00 -7.13475132E-01  5.18130023E+00
  4    4    4      N    7   --   9.71404229E+01  7.14702633E+00 -6.67786318E-01  5.16060512E+00
  5    5    5      N    7   --   9.18063308E+01  7.27073601E+00 -8.15206335E-01  5.21069201E+00
  6    6    6      N    7   --   8.94644725E+01  7.15246091E+00 -7.63041365E-01  5.16591721E+00
  7    7    7      N    7   --   8.89442974E+01  7.14941637E+00 -7.26581351E-01  5.18284370E+00
  8    8    8      N    7   --   6.79728121E+01  6.90960701E+00 -3.41411137E-01  4.91250834E+00
  9    9    9      N    7   --   9.15081001E+01  7.18448778E+00 -7.50797533E-01  5.18473957E+00
  10   10   10     K    19  --   2.53184959E+02  2.11092678E+01  7.15424599E-01  8.81575466E+00
  11   11   11     K    19  --   2.92191664E+02  1.88148707E+01  5.29079302E-01  8.86833852E+00
  12   12   12     K    19  --   3.52516130E+02  1.88711620E+01  3.79479544E-01  8.88089106E+00
  13   13   13     K    19  --   4.24488993E+02  1.83558730E+01  2.77632617E-01  8.92527098E+00
  14   14   14     K    19  --   2.39920897E+02  1.87043771E+01  8.60695044E-01  8.79080988E+00
  15   15   15     K    19  --   2.43020664E+02  1.85228431E+01  8.52101070E-01  8.79455306E+00
  16   16   16     Rb   37  --   6.12211258E+02  3.56332616E+01 -8.53707100E-03  8.99462770E+00
  17   17   17     Rb   37  --   6.28025055E+02  3.53848588E+01  8.37756500E-03  8.97368649E+00
  18   18   18     Rb   37  --   6.29637305E+02  3.71354098E+01  1.01850729E-03  8.97942289E+00
  19   19   19     Rb   37  --   5.54003621E+02  3.56490345E+01  7.70519373E-02  8.93128467E+00
  20   20   20     Rb   37  --   6.00671823E+02  3.57063844E+01 -9.24528840E-03  8.98672771E+00
  21   21   21     Rb   37  --   6.17303535E+02  3.58862924E+01 -5.88929293E-03  8.99228916E+00
  22   22   22     Rb   37  --   2.96798069E+02  3.55474951E+01  5.81356534E-01  8.81023533E+00
  23   23   23     Cs   55  --   4.95378062E+02  5.23162246E+01  8.52591970E-01  8.79099586E+00
  24   24   24     Cs   55  --   3.33224564E+02  5.34589861E+01  1.14495636E+00  8.75991983E+00
  25   25   25     Cs   55  --   3.28648307E+02  5.28812900E+01  1.09325417E+00  8.77052382E+00
  26   26   26     Cs   55  --   5.87923032E+02  5.28466856E+01  4.86554666E-01  8.84334024E+00
  27   27   27     Cs   55  --   4.32358205E+02  5.27858315E+01  9.42539600E-01  8.75580708E+00
  28   28   28     Cs   55  --   3.54375796E+02  5.31728555E+01  1.07558585E+00  8.76258170E+00
  29   29   29     Cs   55  --   4.90275329E+02  5.55877034E+01  3.70327769E-01  8.84730950E+00
  30   30   30     Tl   81  --   2.44627522E+02  7.66768488E+01 -5.82852567E-01  1.51840017E+01
  31   31   31     Tl   81  --   2.48791182E+02  7.93850359E+01 -5.92677727E-01  1.51821754E+01
  32   32   32     Tl   81  --   2.35543507E+02  8.05640398E+01 -5.64798735E-01  1.51989942E+01
  33   33   33     Tl   81  --   2.59972183E+02  7.42770968E+01 -5.88961174E-01  1.52176222E+01
  34   34   34     Tl   81  --   2.63219979E+02  7.74013560E+01 -5.89379394E-01  1.51882912E+01
  35   35   35     Tl   81  --   2.45486794E+02  7.81848086E+01 -5.82445922E-01  1.51773449E+01
  36   36   36     Tl   81  --   2.26072095E+02  7.48407356E+01 -4.93208695E-01  1.51601852E+01
------------------------------------------------------------------------------------------------
  Sum                            1.12965219E+04  1.34404200E+03 -5.45809953E-10  3.30000000E+02
```

critic2 took 40.3 s, reading the grids included, with 16 threads (AMD EPYC).

| Element | Valence | Mean N | Hirshfeld charge (e) | Bader charge (e) |
| --- | --- | --- | --- | --- |
| Cs | 9 | 8.790 | +0.210 | +0.641 |
| Rb | 9 | 8.953 | +0.047 | +0.018 |
| K | 9 | 8.846 | +0.154 | +0.639 |
| Tl | 15 | 15.187 | -0.187 | -0.678 |
| N | 5 | 5.157 | -0.157 | -0.412 |

The nominal charges are oxidation states that were assumed with the composition, and not calculated, so they need not be this structure's. Against them the mean Bader charges are Cs +0.64 for +1 (64%), Rb +0.02 for +1 (2%), K +0.64 for +1 (64%), Tl -0.68 for +1 (the opposite sign) and N -0.41 for -3 (14%).

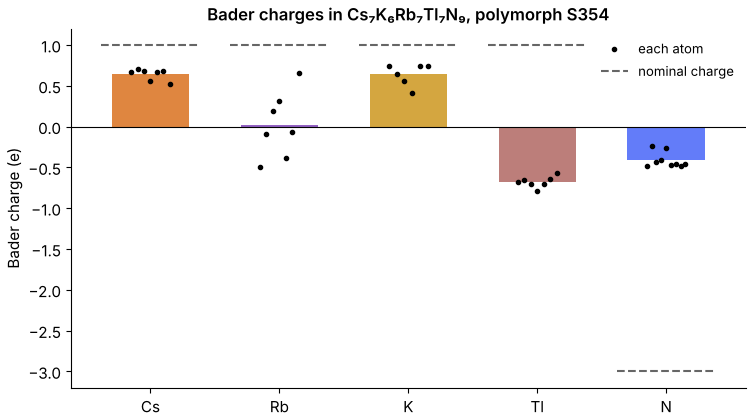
The Bader charge of each atom (dots) and each element's mean (bars), with the assumed nominal charges (dashed).

Neighbours are pairs with no third atom in the sphere that they span, and within 1.2 times either atom's nearest distance, with each distance scaled by the two covalent radii. A contact with under a fifth of the density of the densest one between the same elements is left out, as is one whose line dips twice. Along each pair's straight line the density of all electrons was interpolated, and its least value found. That lies close to the bond critical point of an unbent bond. It is low where closed shells touch, and higher where electrons are shared. Its place divides the distance into two radii.

| Pair | Distance (Å) | In the cell | Least density (e/Å³) | First radius (Å) | Second radius (Å) |
| --- | --- | --- | --- | --- | --- |
| N3–N4 | 1.167 | 1 | 4.009 | 0.58 | 0.58 |
| N1–N7 | 1.173 | 1 | 3.947 | 0.59 | 0.59 |
| N6–N9 | 1.176 | 1 | 3.910 | 0.59 | 0.59 |
| N2–N8 | 1.180 | 1 | 3.526 | 0.47 | 0.71 |
| N5–N8 | 1.183 | 1 | 3.505 | 0.47 | 0.71 |
| Tl1–Tl7 | 3.113 | 1 | 0.199 | 1.56 | 1.56 |
| Tl2–Tl6 | 3.157 | 1 | 0.196 | 1.58 | 1.58 |
| Tl4–Tl7 | 3.170 | 1 | 0.181 | 1.58 | 1.58 |
| Tl5–Tl7 | 3.177 | 1 | 0.180 | 1.59 | 1.59 |
| Tl3–Tl4 | 3.179 | 1 | 0.184 | 1.59 | 1.59 |
| Tl1–Tl5 | 3.183 | 1 | 0.188 | 1.59 | 1.59 |
| Tl2–Tl7 | 3.187 | 1 | 0.178 | 1.59 | 1.59 |
| Tl6–Tl7 | 3.221 | 1 | 0.169 | 1.61 | 1.61 |
| Tl1–Tl2 | 3.251 | 1 | 0.172 | 1.63 | 1.63 |
| Tl4–Tl6 | 3.252 | 1 | 0.172 | 1.63 | 1.63 |
| Tl1–Tl3 | 3.268 | 1 | 0.163 | 1.63 | 1.63 |
| Tl3–Tl6 | 3.271 | 1 | 0.162 | 1.64 | 1.64 |
| Tl2–Tl3 | 3.307 | 1 | 0.151 | 1.65 | 1.65 |
| Tl3–Tl7 | 3.337 | 1 | 0.136 | 1.67 | 1.67 |
| Tl3–Tl5 | 3.349 | 1 | 0.142 | 1.67 | 1.67 |
| Tl4–Tl5 | 3.367 | 1 | 0.146 | 1.68 | 1.68 |
| K6–N5 | 2.784 | 1 | 0.111 | 1.39 | 1.39 |
| Cs3–N7 | 3.006 | 1 | 0.117 | 1.62 | 1.38 |
| Cs4–N1 | 3.093 | 1 | 0.098 | 1.67 | 1.42 |
| Cs3–N6 | 3.109 | 1 | 0.096 | 1.71 | 1.40 |
| Cs6–N1 | 3.118 | 1 | 0.100 | 1.71 | 1.40 |
| Cs4–N3 | 3.130 | 1 | 0.096 | 1.72 | 1.41 |
| Cs1–N4 | 3.174 | 1 | 0.081 | 1.71 | 1.46 |
| Cs1–N7 | 3.188 | 1 | 0.082 | 1.72 | 1.47 |
| Cs1–N6 | 3.253 | 1 | 0.075 | 1.76 | 1.50 |
| Cs1–N9 | 3.288 | 1 | 0.073 | 1.78 | 1.51 |
| Cs1–N2 | 3.333 | 1 | 0.057 | 1.83 | 1.50 |
| Cs1–N1 | 3.339 | 1 | 0.070 | 1.80 | 1.54 |
| Cs3–Tl7 | 3.809 | 1 | 0.065 | 1.87 | 1.94 |
| Cs2–Tl2 | 3.830 | 1 | 0.066 | 1.88 | 1.95 |
| Cs7–Tl6 | 3.858 | 1 | 0.058 | 1.89 | 1.97 |
| Cs2–Tl1 | 3.865 | 1 | 0.062 | 1.89 | 1.97 |
| Cs7–Tl4 | 4.012 | 1 | 0.048 | 1.97 | 2.05 |
| Cs6–Tl2 | 4.020 | 1 | 0.054 | 1.93 | 2.09 |
| Cs7–Tl5 | 4.048 | 1 | 0.049 | 1.94 | 2.10 |
| Cs3–Tl2 | 4.094 | 1 | 0.048 | 1.97 | 2.13 |
| Cs7–Tl3 | 4.162 | 1 | 0.045 | 2.00 | 2.16 |
| K5–Tl6 | 3.484 | 1 | 0.062 | 1.57 | 1.92 |
| K6–Tl1 | 3.490 | 1 | 0.066 | 1.57 | 1.92 |
| K3–Tl4 | 3.501 | 1 | 0.068 | 1.54 | 1.96 |
| K2–Tl5 | 3.555 | 1 | 0.059 | 1.60 | 1.96 |
| K1–Tl1 | 3.568 | 1 | 0.056 | 1.61 | 1.96 |
| K2–Tl6 | 3.569 | 1 | 0.064 | 1.57 | 2.00 |
| K4–Tl4 | 3.617 | 1 | 0.054 | 1.59 | 2.03 |
| K2–Tl1 | 3.620 | 1 | 0.054 | 1.59 | 2.03 |
| K3–Tl5 | 3.620 | 1 | 0.059 | 1.59 | 2.03 |
| K2–Tl4 | 3.626 | 1 | 0.059 | 1.60 | 2.03 |
| K3–Tl3 | 3.633 | 1 | 0.057 | 1.60 | 2.03 |
| K4–Tl5 | 3.660 | 1 | 0.051 | 1.61 | 2.05 |
| K2–Tl3 | 3.689 | 1 | 0.055 | 1.62 | 2.07 |
| K1–Tl7 | 3.697 | 1 | 0.051 | 1.63 | 2.07 |
| K5–Tl7 | 3.761 | 1 | 0.050 | 1.62 | 2.14 |
| K1–Tl6 | 3.796 | 1 | 0.047 | 1.63 | 2.16 |
| K1–Tl5 | 3.809 | 1 | 0.038 | 1.68 | 2.13 |
| K5–Tl1 | 3.818 | 1 | 0.049 | 1.64 | 2.18 |
| K6–Tl2 | 3.823 | 1 | 0.048 | 1.64 | 2.18 |
| K1–Tl2 | 3.841 | 1 | 0.042 | 1.69 | 2.15 |
| K1–Tl3 | 3.844 | 1 | 0.044 | 1.65 | 2.19 |
| K6–Tl6 | 3.873 | 1 | 0.044 | 1.67 | 2.21 |
| K4–Tl3 | 3.877 | 1 | 0.044 | 1.67 | 2.21 |
| K5–Tl2 | 4.039 | 1 | 0.039 | 1.74 | 2.30 |
| Rb7–Tl4 | 3.744 | 1 | 0.053 | 1.76 | 1.98 |
| Rb7–Tl7 | 3.748 | 1 | 0.058 | 1.72 | 2.02 |
| Rb7–Tl6 | 3.784 | 1 | 0.051 | 1.78 | 2.01 |
| Rb7–Tl3 | 3.846 | 1 | 0.052 | 1.77 | 2.08 |
| Rb7–Tl2 | 3.866 | 1 | 0.047 | 1.78 | 2.09 |
| Rb4–Tl4 | 4.136 | 1 | 0.038 | 1.86 | 2.27 |
| Rb7–Tl1 | 4.192 | 1 | 0.036 | 1.89 | 2.31 |
| Rb7–Tl5 | 4.263 | 1 | 0.033 | 1.92 | 2.34 |
| Cs2–Cs6 | 3.980 | 1 | 0.036 | 1.99 | 1.99 |
| Cs3–Cs5 | 4.037 | 1 | 0.034 | 2.02 | 2.02 |
| Cs5–Cs6 | 4.230 | 1 | 0.024 | 2.12 | 2.12 |
| Cs2–Cs5 | 4.245 | 1 | 0.022 | 2.12 | 2.12 |
| Cs3–Cs6 | 4.305 | 1 | 0.021 | 2.15 | 2.15 |
| Cs1–Cs6 | 4.535 | 1 | 0.014 | 2.27 | 2.27 |
| Cs7–Rb7 | 4.130 | 1 | 0.021 | 2.15 | 1.98 |
| Cs3–K5 | 3.766 | 1 | 0.027 | 2.07 | 1.69 |
| Cs3–K1 | 3.965 | 1 | 0.020 | 2.18 | 1.78 |
| Cs6–K6 | 4.012 | 1 | 0.019 | 2.21 | 1.81 |
| Cs2–K5 | 4.123 | 1 | 0.017 | 2.23 | 1.90 |
| Cs7–K2 | 4.317 | 1 | 0.018 | 2.33 | 1.99 |
| K6–Rb7 | 3.698 | 1 | 0.024 | 1.78 | 1.92 |
| K2–Rb7 | 3.794 | 1 | 0.022 | 1.82 | 1.97 |
| K3–Rb7 | 4.283 | 1 | 0.017 | 2.06 | 2.23 |
| K5–Rb7 | 4.308 | 1 | 0.016 | 2.07 | 2.24 |
| K1–Rb7 | 4.470 | 1 | 0.015 | 2.15 | 2.32 |
| K2–Rb4 | 4.590 | 1 | 0.015 | 2.20 | 2.39 |
| K3–Rb4 | 4.597 | 1 | 0.016 | 2.25 | 2.34 |
| K1–K6 | 3.776 | 1 | 0.015 | 1.89 | 1.89 |
| K1–K2 | 3.984 | 1 | 0.018 | 1.99 | 1.99 |
| K2–K3 | 4.139 | 1 | 0.016 | 2.07 | 2.07 |
| K2–K4 | 4.162 | 1 | 0.018 | 2.08 | 2.08 |
| K1–K5 | 4.231 | 1 | 0.016 | 2.12 | 2.12 |
| K1–K3 | 4.342 | 1 | 0.016 | 2.13 | 2.21 |
| K3–K4 | 4.450 | 1 | 0.015 | 2.23 | 2.23 |
| K3–K4 | 4.457 | 1 | 0.022 | 2.32 | 2.14 |

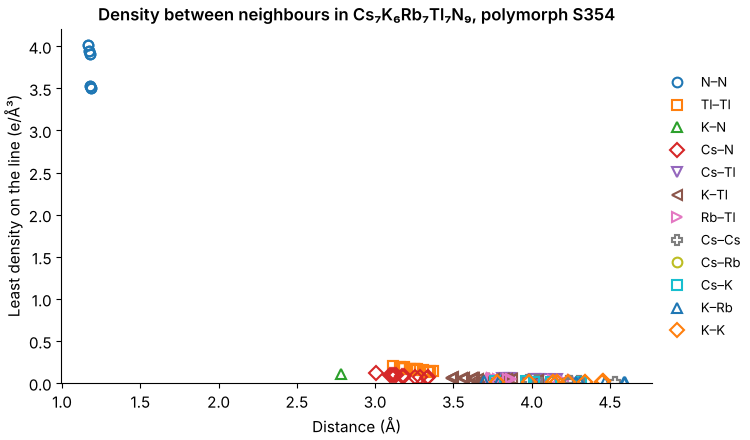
The least electron density on the straight line between each pair of neighbours, against their distance.

This is the density in e/Å³ along the densest contact of each pair of elements, against the share of the way from the first atom to the second.

| Share | N–N, 1.17 Å | Tl–Tl, 3.11 Å | K–N, 2.78 Å | Cs–N, 3.01 Å | Cs–Tl, 3.83 Å | K–Tl, 3.50 Å | Rb–Tl, 3.75 Å | Cs–Cs, 3.98 Å | Cs–Rb, 4.13 Å | Cs–K, 3.77 Å | K–Rb, 3.70 Å | K–K, 4.46 Å |
| --- | --- | --- | --- | --- | --- | --- | --- | --- | --- | --- | --- | --- |
| 0.15 | 18.8 | 16.5 | 4.65 | 17.4 | 5.64 | 3.58 | 3.38 | 4.71 | 3.98 | 6.12 | 3.32 | 2.17 |
| 0.20 | 7.53 | 6.42 | 3.26 | 4.55 | 1.8 | 1.88 | 1.69 | 1.62 | 1.46 | 1.91 | 1.6 | 0.745 |
| 0.25 | 5.05 | 2.44 | 1.92 | 1.9 | 0.925 | 0.802 | 0.798 | 0.833 | 0.728 | 1 | 0.639 | 0.23 |
| 0.30 | 4.46 | 1.02 | 0.99 | 1.11 | 0.468 | 0.324 | 0.346 | 0.406 | 0.339 | 0.522 | 0.241 | 0.0773 |
| 0.35 | 4.25 | 0.507 | 0.487 | 0.663 | 0.227 | 0.14 | 0.151 | 0.188 | 0.15 | 0.256 | 0.0936 | 0.0356 |
| 0.40 | 4.13 | 0.302 | 0.243 | 0.379 | 0.116 | 0.0788 | 0.0779 | 0.0877 | 0.0672 | 0.123 | 0.0414 | 0.0253 |
| 0.45 | 4.04 | 0.219 | 0.14 | 0.217 | 0.0732 | 0.0677 | 0.0582 | 0.0466 | 0.0334 | 0.0602 | 0.0253 | 0.0229 |
| 0.50 | 4.01 | 0.199 | 0.111 | 0.138 | 0.0665 | 0.0815 | 0.0642 | 0.0359 | 0.0218 | 0.0338 | 0.0247 | 0.0225 |
| 0.55 | 4.04 | 0.222 | 0.133 | 0.117 | 0.0833 | 0.116 | 0.0891 | 0.0466 | 0.0221 | 0.0271 | 0.0367 | 0.0225 |
| 0.60 | 4.13 | 0.307 | 0.204 | 0.149 | 0.126 | 0.182 | 0.139 | 0.0874 | 0.0362 | 0.0378 | 0.0726 | 0.0246 |
| 0.65 | 4.25 | 0.513 | 0.342 | 0.246 | 0.213 | 0.315 | 0.236 | 0.187 | 0.0819 | 0.0828 | 0.164 | 0.0349 |
| 0.70 | 4.46 | 1.03 | 0.603 | 0.452 | 0.412 | 0.615 | 0.456 | 0.404 | 0.208 | 0.216 | 0.38 | 0.0768 |
| 0.75 | 5.06 | 2.44 | 1.08 | 0.871 | 0.936 | 1.42 | 1.03 | 0.829 | 0.536 | 0.583 | 0.859 | 0.23 |
| 0.80 | 7.54 | 6.41 | 1.88 | 1.65 | 2.64 | 3.94 | 2.9 | 1.62 | 1.28 | 1.49 | 1.77 | 0.742 |
| 0.85 | 18.8 | 16.5 | 3.02 | 2.9 | 8.63 | 11.7 | 9.3 | 4.71 | 2.68 | 3.2 | 3.51 | 2.16 |

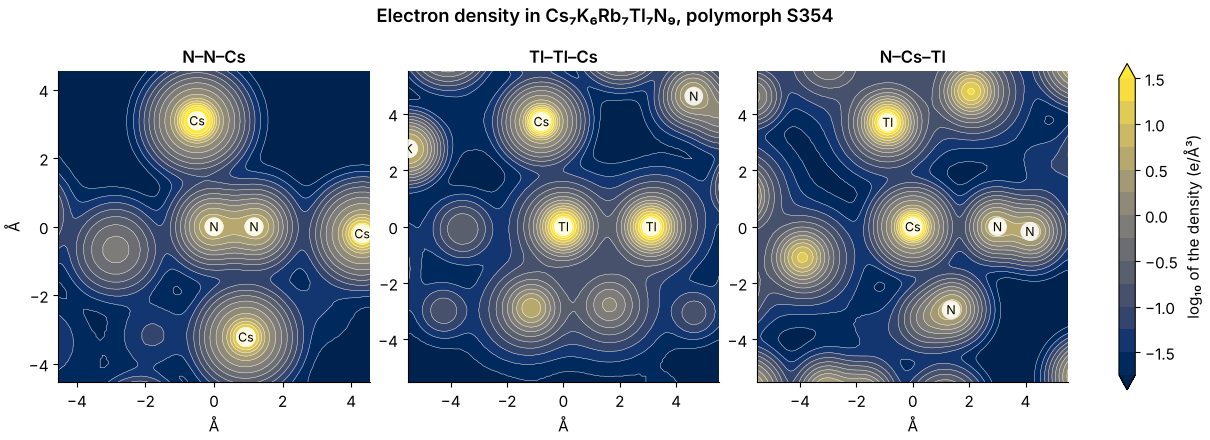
The density of all electrons in planes through N–N–Cs, Tl–Tl–Cs and N–Cs–Tl, with contours a quarter of a decade apart. Atoms within 0.35 Å of a plane are labelled.

The electron localisation function, ELF, is near 1 where electrons pair, 0.5 in a uniform gas, and near 0 between closed shells. It was found from the smooth valence orbitals on a grid of 50×56×144 points, so it is only qualitative near a nucleus, and means nothing inside the cores. These are its values along the same lines.

| Share | N–N | Tl–Tl | K–N | Cs–N | Cs–Tl | K–Tl | Rb–Tl | Cs–Cs | Cs–Rb | Cs–K | K–Rb | K–K |
| --- | --- | --- | --- | --- | --- | --- | --- | --- | --- | --- | --- | --- |
| 0.25 | 0.49 | 0.25 | 0.87 | 0.89 | 0.89 | 0.81 | 0.85 | 0.90 | 0.89 | 0.91 | 0.81 | 0.52 |
| 0.30 | 0.66 | 0.35 | 0.83 | 0.90 | 0.82 | 0.55 | 0.69 | 0.84 | 0.82 | 0.87 | 0.60 | 0.11 |
| 0.35 | 0.77 | 0.34 | 0.68 | 0.86 | 0.60 | 0.16 | 0.30 | 0.67 | 0.64 | 0.79 | 0.22 | 0.03 |
| 0.40 | 0.83 | 0.26 | 0.31 | 0.73 | 0.22 | 0.04 | 0.07 | 0.28 | 0.28 | 0.56 | 0.04 | 0.04 |
| 0.45 | 0.86 | 0.23 | 0.07 | 0.38 | 0.07 | 0.06 | 0.05 | 0.04 | 0.06 | 0.19 | 0.01 | 0.10 |
| 0.50 | 0.87 | 0.24 | 0.04 | 0.09 | 0.09 | 0.20 | 0.14 | 0.02 | 0.01 | 0.03 | 0.01 | 0.15 |
| 0.55 | 0.86 | 0.25 | 0.13 | 0.05 | 0.22 | 0.38 | 0.34 | 0.04 | 0.01 | 0.01 | 0.04 | 0.10 |
| 0.60 | 0.83 | 0.28 | 0.49 | 0.14 | 0.39 | 0.41 | 0.44 | 0.27 | 0.05 | 0.02 | 0.20 | 0.04 |
| 0.65 | 0.77 | 0.35 | 0.78 | 0.52 | 0.40 | 0.40 | 0.41 | 0.66 | 0.28 | 0.17 | 0.55 | 0.03 |
| 0.70 | 0.65 | 0.36 | 0.87 | 0.82 | 0.41 | 0.42 | 0.42 | 0.83 | 0.64 | 0.57 | 0.77 | 0.12 |
| 0.75 | 0.50 | 0.25 | 0.89 | 0.91 | 0.41 | 0.35 | 0.40 | 0.90 | 0.83 | 0.80 | 0.87 | 0.53 |

| Pair | Mean ELF where the density is least |
| --- | --- |
| N–N | 0.82 |
| Tl–Tl | 0.24 |
| K–N | 0.04 |
| Cs–N | 0.04 |
| Cs–Tl | 0.06 |
| K–Tl | 0.05 |
| Rb–Tl | 0.05 |
| Cs–Cs | 0.01 |
| Cs–Rb | 0.01 |
| Cs–K | 0.01 |
| K–Rb | 0.04 |
| K–K | 0.05 |

Its maxima above 0.6 that lie over 0.45 Å from every nucleus mark bonding pairs, lone pairs, or the closed outer shell of an anion or a cation. One this close to a heavy atom can lie inside its core. In a void with almost no density the function is unreliable. Those over 0.5 Å beyond the nearest atom's covalent radius aren't listed. This is the highest beside each site.

| Nearest site | ELF | Fractional position | Distance (Å) | Next nearest | Its distance (Å) |
| --- | --- | --- | --- | --- | --- |
| N4 | 0.93 | 0.900 0.196 0.896 | 0.65 | N3 | 1.81 |
| N3 | 0.92 | 0.620 0.393 0.861 | 0.65 | N4 | 1.82 |
| N6 | 0.92 | 0.080 0.964 0.785 | 0.64 | N9 | 1.76 |
| N1 | 0.92 | 0.340 0.268 0.903 | 0.66 | N7 | 1.82 |
| N9 | 0.92 | 0.000 0.750 0.812 | 0.66 | N6 | 1.78 |
| N7 | 0.92 | 0.180 0.250 0.819 | 0.62 | N1 | 1.79 |
| Cs3 | 0.91 | 0.900 0.321 0.722 | 0.91 | N5 | 2.77 |
| Cs5 | 0.91 | 0.900 0.482 0.903 | 0.88 | N4 | 2.56 |
| Cs6 | 0.91 | 0.540 0.036 0.819 | 0.88 | N2 | 2.59 |
| Cs4 | 0.91 | 0.520 0.268 0.958 | 0.87 | N1 | 2.66 |
| Cs7 | 0.91 | 0.640 0.000 0.417 | 0.86 | Tl4 | 3.53 |
| Cs2 | 0.91 | 0.340 0.536 0.826 | 0.88 | N9 | 2.80 |
| Cs1 | 0.91 | 0.200 0.911 0.944 | 0.90 | N4 | 3.66 |
| N2 | 0.90 | 0.500 0.821 0.840 | 0.70 | N8 | 1.76 |
| N5 | 0.90 | 0.720 0.661 0.722 | 0.68 | N8 | 1.70 |
| Rb7 | 0.90 | 0.920 0.107 0.576 | 0.75 | Tl7 | 3.31 |
| Rb4 | 0.90 | 0.180 0.982 0.299 | 0.77 | Rb3 | 4.26 |
| Rb3 | 0.90 | 0.300 0.643 0.132 | 0.75 | Cs4 | 4.45 |
| Rb6 | 0.90 | 0.680 0.125 0.236 | 0.76 | Rb4 | 4.49 |
| Rb5 | 0.89 | 0.700 0.571 0.257 | 0.76 | Rb3 | 4.18 |
| Rb1 | 0.89 | 0.800 0.804 0.049 | 0.75 | Rb3 | 4.36 |
| Rb2 | 0.89 | 0.960 0.250 0.083 | 0.76 | Cs4 | 4.48 |
| K6 | 0.88 | 0.920 0.839 0.681 | 0.70 | N6 | 2.90 |
| K5 | 0.88 | 0.300 0.911 0.681 | 0.67 | Tl6 | 3.14 |
| K3 | 0.88 | 0.860 0.393 0.424 | 0.67 | Tl4 | 3.37 |
| K1 | 0.88 | 0.740 0.482 0.597 | 0.67 | Tl3 | 3.42 |
| K2 | 0.88 | 0.300 0.804 0.514 | 0.67 | Rb7 | 3.16 |
| K4 | 0.88 | 0.220 0.429 0.396 | 0.67 | Tl4 | 3.17 |
| N8 | 0.84 | 0.640 0.679 0.764 | 0.55 | N5 | 0.65 |
| Tl1 | 0.60 | 0.180 0.768 0.660 | 1.87 | K5 | 2.41 |

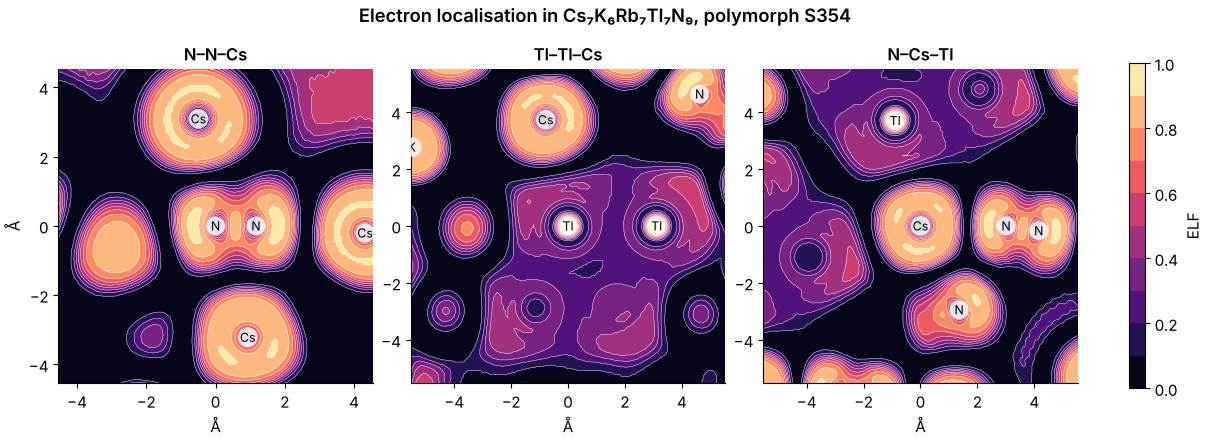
The electron localisation function of the valence electrons in planes through N–N–Cs, Tl–Tl–Cs and N–Cs–Tl. Atoms within 0.35 Å of a plane are labelled, and values inside their cores mean nothing. Any specks or ragged edges where the density is low are numerical noise.

VASP averages an electron's electrostatic energy in the smooth density over a small sphere round each nucleus. Between atoms of one element, a lower energy tends to bind the core electrons more tightly. It isn't a core level, which also feels exchange and correlation, and the true shape of the atom's own shells inside its sphere. So calculated core levels can split by more or less. These are VASP's values in eV, with the atoms in order of atomic number.

```
 average (electrostatic) potential at core
       1-127.3292       2-127.2822       3-127.5392       4-127.5853       5-127.2929
       6-127.4728       7-127.3368       8-131.1461       9-127.4534      10 -86.1662
      11 -86.1870      12 -86.3624      13 -86.4038      14 -86.4434      15 -86.3199
      16 -61.4567      17 -61.5201      18 -61.5646      19 -61.4270      20 -61.4588
      21 -61.4787      22 -60.9962      23 -78.1288      24 -78.0660      25 -77.9523
      26 -78.5111      27 -78.5347      28 -78.3400      29 -78.4101      30 -57.0818
      31 -57.0295      32 -57.0105      33 -57.1174      34 -57.0636      35 -57.1049
      36 -57.0839
```

| Site | Energy at the core (eV) | Below the element's mean (eV) | Madelung potential of the Bader charges (V) | Of the nominal charges (V) |
| --- | --- | --- | --- | --- |
| Cs1 | -78.129 | -0.15 | -4.21 | -86.28 |
| Cs2 | -78.066 | -0.21 | -5.85 | -86.53 |
| Cs3 | -77.952 | -0.33 | -5.19 | -71.00 |
| Cs4 | -78.511 | +0.23 | -2.73 | -59.38 |
| Cs5 | -78.535 | +0.26 | -4.55 | -94.13 |
| Cs6 | -78.340 | +0.06 | -5.05 | -94.47 |
| Cs7 | -78.410 | +0.13 | -2.31 | +55.64 |
| K1 | -86.166 | -0.15 | -6.10 | +4.33 |
| K2 | -86.187 | -0.13 | -4.58 | +48.60 |
| K3 | -86.362 | +0.05 | -3.08 | +55.90 |
| K4 | -86.404 | +0.09 | -1.86 | +56.96 |
| K5 | -86.443 | +0.13 | -6.18 | -49.09 |
| K6 | -86.320 | +0.01 | -5.72 | -43.22 |
| Rb1 | -61.457 | +0.04 | +2.95 | -19.73 |
| Rb2 | -61.520 | +0.11 | +1.11 | -5.79 |
| Rb3 | -61.565 | +0.15 | -0.08 | +15.24 |
| Rb4 | -61.427 | +0.01 | +0.16 | +51.59 |
| Rb5 | -61.459 | +0.04 | +3.10 | +40.85 |
| Rb6 | -61.479 | +0.06 | +1.40 | +31.46 |
| Rb7 | -60.996 | -0.42 | -5.21 | +27.67 |
| Tl1 | -57.082 | +0.01 | +0.44 | +3.86 |
| Tl2 | -57.029 | -0.04 | +0.24 | -14.74 |
| Tl3 | -57.011 | -0.06 | -0.64 | +44.22 |
| Tl4 | -57.117 | +0.05 | +1.59 | +53.58 |
| Tl5 | -57.064 | -0.01 | +1.00 | +45.86 |
| Tl6 | -57.105 | +0.03 | +0.42 | +25.42 |
| Tl7 | -57.084 | +0.01 | -2.16 | +14.02 |
| N1 | -127.329 | -0.50 | +1.06 | -81.35 |
| N2 | -127.282 | -0.54 | -1.13 | -89.21 |
| N3 | -127.539 | -0.29 | +0.79 | -86.72 |
| N4 | -127.585 | -0.24 | +0.26 | -85.34 |
| N5 | -127.293 | -0.53 | -0.71 | -65.90 |
| N6 | -127.473 | -0.35 | +1.19 | -74.48 |
| N7 | -127.337 | -0.49 | +0.52 | -84.09 |
| N8 | -131.146 | +3.32 | +0.51 | -97.15 |
| N9 | -127.453 | -0.37 | +1.08 | -80.19 |

The Madelung potentials are Ewald sums over point charges at the other nuclei. A higher one binds electrons more tightly, but it leaves out the atom's own charge and the shapes of its neighbours, so it need not follow small shifts. Their energy, E = ½ Σ qV, is -0.66 eV per atom with the Bader charges and 30.33 with the nominal ones.
